# Local structure and the atoms' vibrations: TaVAu2O6, polymorph F2

The nominal charges in TaVAu2O6 are Ta +5, V +5, Au +1 and O -2.

The phonons here are calculated in the learned interatomic potential that was used for the structure search.

Total scattering and X-ray absorption fine structure see distances between atoms, blurred by vibration. Neighbours tend to move together, so the blur is less than their separate motions would give. For two atoms joined by the unit vector d, the mean square relative displacement is σ² = d·U₁·d + d·U₂·d − 2⟨(d·u₁)(d·u₂)⟩, where U is an atom's own mean square displacement and the last term is summed over all the phonons with their phases.

Polymorph F2's values are those of ordering F2-1 (C2/m, 20 atoms) alone. It stands for 100% of the weight at 300 K, which is its own and that of any other orderings that weren't calculated and are assigned to it. It is periodic, so disorder among the sites isn't included.

## Polymorph F2

The phonons are the learned potential's, from a supercell of 2680 atoms and a mesh of 12×10×6 wave vectors. Distances are those of its static structure, with no thermal expansion.

### Near contacts

Each row is a set of contacts that symmetry makes equal, in the first shell of its two elements. Two elements are listed if their shortest distance is within 1.25 times the larger of their nearest-neighbour distances. A shell ends at the widest gap in their distances that begins within 1.35 times the shortest. σ² is in Å². The last column is the share of the two atoms' separate motion at 300 K that their moving together removes.

| Pair | Length (Å) | In the primitive cell | σ² at 20 K | σ² at 100 K | σ² at 200 K | σ² at 300 K | σ² at 450 K | σ² at 600 K | Correlation |
| --- | --- | --- | --- | --- | --- | --- | --- | --- | --- |
| V–O | 1.668 | 2 | 0.0016 | 0.0016 | 0.0016 | 0.0017 | 0.0019 | 0.0022 | 83% |
| V–O | 1.669 | 2 | 0.0016 | 0.0016 | 0.0017 | 0.0017 | 0.0019 | 0.0022 | 88% |
| V–O | 1.798 | 4 | 0.0021 | 0.0021 | 0.0022 | 0.0023 | 0.0028 | 0.0033 | 79% |
| Ta–O | 1.799 | 2 | 0.0014 | 0.0014 | 0.0014 | 0.0015 | 0.0017 | 0.0020 | 85% |
| Ta–O | 1.910 | 4 | 0.0018 | 0.0018 | 0.0020 | 0.0023 | 0.0028 | 0.0035 | 73% |
| Ta–O | 2.133 | 4 | 0.0026 | 0.0029 | 0.0036 | 0.0045 | 0.0061 | 0.0078 | 55% |
| Ta–O | 2.153 | 2 | 0.0028 | 0.0030 | 0.0037 | 0.0046 | 0.0062 | 0.0080 | 60% |
| Au–O | 1.973 | 2 | 0.0017 | 0.0018 | 0.0020 | 0.0022 | 0.0028 | 0.0034 | 78% |
| Au–O | 2.007 | 2 | 0.0022 | 0.0022 | 0.0024 | 0.0028 | 0.0035 | 0.0044 | 82% |
| Au–O | 2.100 | 4 | 0.0026 | 0.0027 | 0.0031 | 0.0038 | 0.0051 | 0.0064 | 64% |

Where a shell is narrow, a measurement sees its thermal σ² and the static variance of its lengths added together. By kind, and split at any gap of over 0.2 Å, these are:

| Pair | Contacts in the primitive cell | Mean length (Å) | Static variance (Å²) | Thermal σ² at 20 K (Å²) | At 300 K | Range of lengths (Å) | Range of σ² at 300 K |
| --- | --- | --- | --- | --- | --- | --- | --- |
| V–O | 8 | 1.733 | 0.0042 | 0.0018 | 0.0020 | 1.668 to 1.798 | 0.0017 to 0.0023 |
| Ta–O from 1.80 Å | 6 | 1.873 | 0.0027 | 0.0016 | 0.0020 | 1.799 to 1.910 | 0.0015 to 0.0023 |
| Ta–O from 2.13 Å | 6 | 2.140 | 0.0001 | 0.0027 | 0.0045 | 2.133 to 2.153 | 0.0045 to 0.0046 |
| Au–O | 8 | 2.045 | 0.0032 | 0.0023 | 0.0032 | 1.973 to 2.100 | 0.0022 to 0.0038 |

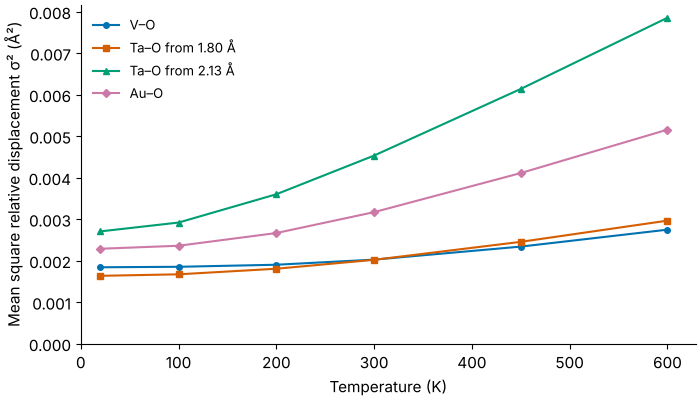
The mean σ² of each kind of near contact in F2. A stiff bond has a small value that rises slowly.

### Pair distribution

Every pair within 13.5 Å adds a Gaussian of variance σ² at its distance. With ρᵢⱼ(r) the pairs of two elements per Å and per atom, each counted from both of its atoms, ρ the atoms per Å³ and w an element's weight, G(r) = Σ wᵢ·wⱼ·ρᵢⱼ(r)/(⟨w⟩²·r) − 4πr·ρ. Here ρ = 1/13.230. For X-rays w is taken as the atomic number, and for neutrons it is the natural element's scattering length in pymatgen's table. That length is negative for V, whose pairs with the other elements give negative peaks. At 300 K, in 1/Å²:

| r (Å) | X-rays | neutrons |
| --- | --- | --- |
| 1.20 | −1.14 | −1.14 |
| 1.30 | −1.23 | −1.23 |
| 1.40 | −1.33 | −1.33 |
| 1.50 | −1.42 | −1.42 |
| 1.60 | −1.40 | −1.56 |
| 1.70 | −1.19 | −1.69 |
| 1.80 | −0.52 | −0.24 |
| 1.90 | −0.38 | 0.91 |
| 2.00 | −0.33 | 1.22 |
| 2.10 | −0.12 | 1.71 |
| 2.20 | −1.18 | −0.29 |
| 2.30 | −2.12 | −2.06 |
| 2.40 | −2.28 | −2.27 |
| 2.50 | −2.37 | −2.26 |
| 2.60 | −2.40 | −1.61 |
| 2.70 | −1.93 | 0.26 |
| 2.80 | 1.02 | 3.56 |
| 2.90 | 5.66 | 4.46 |
| 3.00 | 6.57 | 2.10 |
| 3.10 | 4.03 | 0.02 |
| 3.20 | 0.33 | −0.94 |
| 3.30 | −1.87 | −0.95 |
| 3.40 | −1.15 | −0.34 |
| 3.50 | 0.90 | 1.08 |
| 3.60 | 4.85 | 2.84 |
| 3.70 | 3.20 | 2.07 |
| 3.80 | 1.72 | 0.48 |
| 3.90 | −2.41 | −1.29 |
| 4.00 | −3.44 | −1.61 |
| 4.10 | −3.36 | −2.06 |
| 4.20 | −2.55 | −2.26 |
| 4.30 | −1.85 | −2.40 |
| 4.40 | −1.40 | −2.36 |
| 4.50 | −0.63 | −1.09 |
| 4.60 | 0.33 | 0.88 |
| 4.70 | −0.56 | 0.90 |
| 4.80 | −2.38 | −0.46 |
| 4.90 | −2.11 | −0.02 |
| 5.00 | −0.20 | 1.20 |
| 5.10 | 1.27 | 1.40 |
| 5.20 | 1.36 | 0.71 |
| 5.30 | 1.95 | 0.41 |
| 5.40 | 2.96 | 1.14 |
| 5.50 | 3.31 | 2.00 |
| 5.60 | 1.56 | 1.09 |
| 5.70 | 0.59 | −0.41 |
| 5.80 | 0.04 | −1.43 |
| 5.90 | −0.78 | −1.79 |
| 6.00 | 1.50 | −0.55 |
| 6.10 | 3.41 | 1.74 |
| 6.20 | 1.74 | 2.48 |
| 6.30 | −0.30 | 1.99 |
| 6.40 | −1.78 | 1.51 |
| 6.50 | −3.06 | 0.21 |
| 6.60 | −3.30 | −0.93 |
| 6.70 | −2.28 | −1.22 |
| 6.80 | −0.59 | −1.32 |
| 6.90 | −1.25 | −1.78 |
| 7.00 | −3.41 | −2.61 |
| 7.10 | −4.19 | −3.22 |
| 7.20 | −2.04 | −2.53 |
| 7.30 | −0.42 | −1.04 |
| 7.40 | −0.62 | −0.25 |
| 7.50 | 0.23 | −0.27 |
| 7.60 | 0.97 | −0.01 |
| 7.70 | 1.67 | 1.06 |
| 7.80 | 4.27 | 3.21 |
| 7.90 | 5.75 | 4.96 |
| 8.00 | 4.11 | 4.60 |

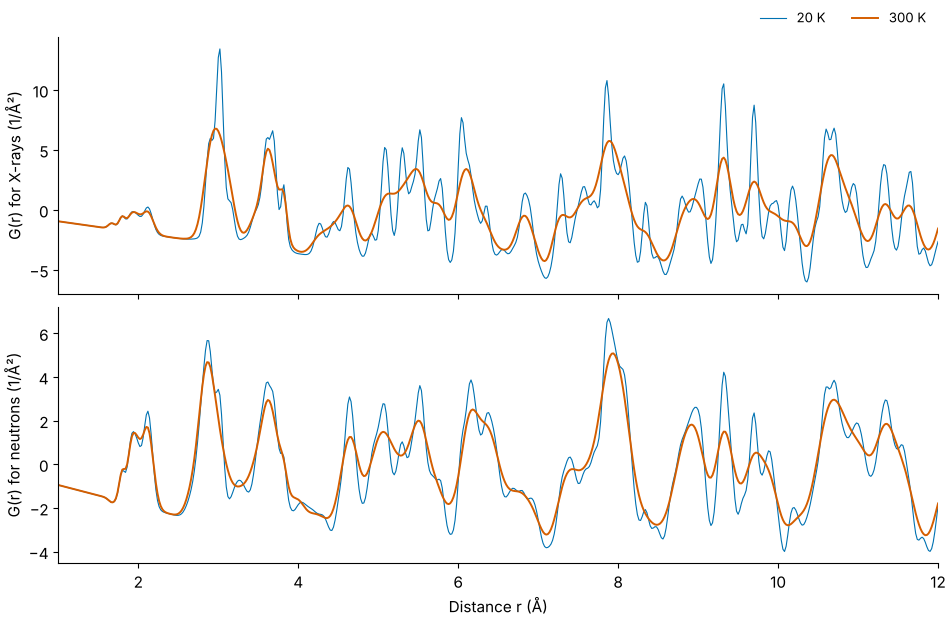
The reduced pair distribution function of F2 at 20 and 300 K, weighted for X-rays and for neutrons. The peaks' widths come from harmonic vibration alone, with no instrument's blur.

### Kinetic energies and isotopes

An atom's kinetic energy K is half of its share of every mode's energy, and its mean force constant is its mass times its mean square angular frequency. K exceeds the classical 3kT/2 by an amount that, when hot, goes as the force constant over the mass, so among one element's sites the stiffest draws the heavy isotopes most. Modes too soft to count elsewhere are given their classical energy here. For a nominal isotope one unit heavier than the element's mean mass m, whether or not it has one, ln β = (K/kT − 3/2)/(m + 1), to first order in the mass. For the first site below at 300 K that is (54.293/25.852 − 1.5)/(16.00 + 1) = 35.30×10⁻³. Between two phases at equilibrium the difference of their 1000 ln β is the vibrational part of the fractionation, per thousand. In the heaviest elements the nucleus's size matters more.

| Element | Atoms | Nearest neighbour (Å) | K at 20 K (meV) | K at 300 K | K at 600 K | Force constant (N/m) | 1000 ln β at 300 K | At 600 K |
| --- | --- | --- | --- | --- | --- | --- | --- | --- |
| O | 4 | 1.798 | 41.283 | 54.293 | 86.051 | 223 | 35.30 | 9.67 |
| O | 2 | 1.799 | 45.312 | 58.448 | 88.897 | 306 | 44.76 | 12.90 |
| O | 2 | 1.910 | 40.371 | 54.670 | 86.518 | 239 | 36.16 | 10.20 |
| O | 2 | 1.668 | 41.780 | 55.613 | 87.111 | 256 | 38.31 | 10.87 |
| O | 2 | 1.669 | 42.838 | 56.598 | 87.648 | 270 | 40.55 | 11.48 |
| V | 2 | 1.668 | 36.571 | 53.205 | 85.715 | 693 | 10.74 | 3.04 |
| Ta | 2 | 1.799 | 16.770 | 42.204 | 79.372 | 534 | 0.73 | 0.19 |
| Au | 1 | 1.973 | 11.006 | 40.342 | 78.370 | 259 | 0.31 | 0.08 |
| Au | 1 | 2.007 | 9.407 | 40.042 | 78.215 | 209 | 0.25 | 0.06 |
| Au | 2 | 2.100 | 9.422 | 39.801 | 78.080 | 165 | 0.20 | 0.05 |

## Limits

The motion is harmonic, so the peaks are symmetric. These values have no error bar of their own. No separate long-range electric term is added to the phonons, so the splitting of longitudinal from transverse optical modes is missing at Γ and rough near it.
